# The electronic properties of each polymorph of LiCrGaCuCl6

The nominal charges in LiCrGaCuCl6 are Li +1, Cr +3, Ga +1, Cu +1 and Cl -1. A search with a learned interatomic potential found its low states, of which a few were chosen to stand for the rest. The states were relaxed in DFT (VASP 6.6.1, r²SCAN+rVV10, PAW, a cutoff of 600 eV, no spin-orbit coupling and no U), keeping their symmetry. They were picked by the potential's energies, as the lowest states of the close polymorphs and of some unlike ones, with samples of the orderings, so some low states are left out. The relaxations used a coarser k-mesh than the final energies and bands. Spins started parallel, so other magnetic orders weren't tried here. A structure is given by its space group, its conventional cell in Å and degrees, and one atom of each site, with its Wyckoff position and fractional coordinates. Wave vectors and meshes refer to the primitive cell that was calculated, which isn't always the one printed. An atom's neighbours are those within 1.2 times the distance of its nearest, with each distance scaled by the two atoms' covalent radii, and any within the sum of those radii.

The states, with their space group (at a looser tolerance than in the listed structures), their energy in meV per atom above the lowest in DFT and in the learned potential, their volume in Å³/atom, and their r²SCAN+rVV10 gap in eV:
F1-1 (one ordering of polymorph F1), P1: 0.0, 0.0, 22.39, 1.02, spin-polarised
S2 (an ordered state of polymorph S7), P1: +1.1, +0.6, 22.46, 1.05, spin-polarised
S5 (an ordered state), P1: +1.5, +0.9, 22.47, 1.05, spin-polarised
S11 (an ordered state), P1: +1.7, +1.8, 22.35, 0.89, spin-polarised
S4 (an ordered state), P1: +1.7, +0.7, 22.46, 1.07, spin-polarised
S12 (an ordered state), P1: +1.8, +2.0, 22.30, 0.89, spin-polarised
S107 (an ordered state of polymorph S12), P1: +1.9, +5.7, 22.37, 0.89, spin-polarised
S7 (an ordered state), P1: +1.9, +1.1, 22.33, 1.01, spin-polarised
S10 (an ordered state of polymorph S5), P1: +2.0, +1.6, 22.31, 1.01, spin-polarised
S6 (an ordered state), P1: +2.2, +1.1, 22.43, 1.06, spin-polarised
S13 (an ordered state), P1: +3.1, +2.0, 22.54, 1.04, spin-polarised
S21 (an ordered state), P1: +3.2, +3.0, 22.61, 1.00, spin-polarised
F1-13 (an ordering of polymorph F1), P1: +4.6, +4.3, 22.46, 1.02, spin-polarised
S74 (an ordered state of polymorph S11), P1: +4.7, +5.1, 22.48, 1.01, spin-polarised
S113 (an ordered state of polymorph S13), P1: +5.8, +5.8, 22.27, 1.00, spin-polarised
F1-65 (an ordering of polymorph F1), P1: +8.8, +7.9, 22.63, 1.00, spin-polarised
S668 (an ordered state), P-1: +11.3, +17.4, 22.19, 0.79, spin-polarised
F1-138 (an ordering of polymorph F1), P1: +11.9, +10.7, 22.82, 0.99, spin-polarised
S443 (an ordered state), P1: +12.3, +13.8, 22.32, 1.27, spin-polarised
S981 (an ordered state), P-1: +24.6, +21.4, 23.99, 1.35, spin-polarised
DFT failed for 1 more state: 1 didn't converge.

The polymorphs in DFT, with the static energy of the lowest state calculated for each, in meV per atom above the lowest of all and then against the competing mixture:
F1: 0.0, +85.7
S7: +1.1, +86.8
S5: +1.5, +87.2
S11: +1.7, +87.4
S4: +1.7, +87.5
S12: +1.8, +87.5
S6: +2.2, +87.9
S13: +3.1, +88.8
S21: +3.2, +89.0
S668: +11.3, +97.0
S443: +12.3, +98.0
S981: +24.6, +110.3
In static DFT LiCrGaCuCl6 lies 85.7 meV/atom above LiGaCl4, Cu and CrCl2, which are DFT's lowest mixture of the solids that the potential put in a mixture at any temperature. With the potential's free energies shifted by DFT, the lowest polymorph with DFT and its free energy above the products in meV per atom are F1 at +83.1 at 100 K, F1 at +80.5 at 300 K, F1 at +78.1 at 450 K, F1 at +75.4 at 600 K and F1 at +101.8 at 900 K. On that basis, at 100, 300, 450 and 600 K LiCrGaCuCl6 is unstable, and would split into CrCl2, Cu and LiGaCl4; at 900 K it is unstable, and would split into CrCl2, Cu, LiCl and GaCl3 gas.

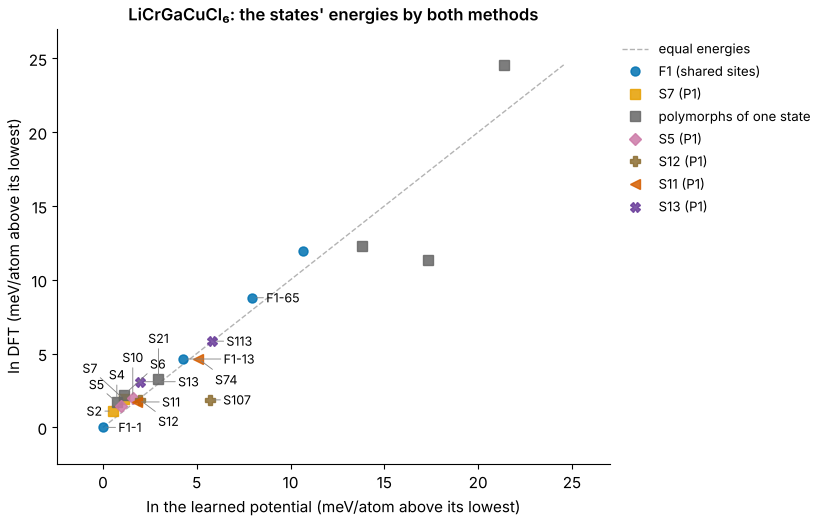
The static energies of the 20 states relaxed in r²SCAN+rVV10 against the learned potential's, by polymorph. Both put F1-1 lowest. After a common shift the two differ by 1.9 meV/atom, as a root mean square.

## Each polymorph's properties

Each polymorph has its own properties, averaged over its own orderings and no others. An ordering's share is the potential's, for all the orderings that it stands for, times the Boltzmann factor of what DFT changes in the energy of its cell. Where one ordering's DFT energy is rough, its polymorph keeps the potential's shares, and DFT moves no weight. An error of 1 meV per atom in a large cell is several kT, so DFT's shares can fall on one ordering by chance, and the average under the potential's own shares follows in brackets. The spread is that over the orderings. The polymorphs' properties are for static structures, with no thermal expansion and no shift of the gap by vibrations.

Polymorph F1 at 100 K: F1-1 100%. That is 1.0 effective orderings, and the weights are the potential's.
volume: 22.39 Å³/atom
r²SCAN+rVV10 gap: 1.021 eV
r²SCAN+rVV10 direct gap: 1.064 eV
net moment: 0.400 μB/atom
mean inverse hole mass: 0.29 per electron mass
mean inverse electron mass: 0.15 per electron mass

Polymorph F1 at 200 K: F1-1 100%. That is 1.0 effective orderings, and DFT moved under 0.05% of the weight.
volume: 22.39 Å³/atom, spread 0.00 (22.39)
r²SCAN+rVV10 gap: 1.021 eV
r²SCAN+rVV10 direct gap: 1.064 eV, spread 0.000 (1.064)
net moment: 0.400 μB/atom
mean inverse hole mass: 0.29 per electron mass, spread 0.00 (0.29)
mean inverse electron mass: 0.15 per electron mass, spread 0.00 (0.15)

Polymorph F1 at 300 K: F1-1 100%. That is 1.0 effective orderings, and DFT moved 0.3% of the weight.
volume: 22.39 Å³/atom, spread 0.00 (22.39)
r²SCAN+rVV10 gap: 1.021 eV, spread 0.000 (1.021)
r²SCAN+rVV10 direct gap: 1.064 eV, spread 0.002 (1.064)
net moment: 0.400 μB/atom
mean inverse hole mass: 0.29 per electron mass, spread 0.01 (0.29)
mean inverse electron mass: 0.15 per electron mass, spread 0.00 (0.15)

Polymorph F1 at 450 K: F1-1 95%, F1-13 5.3%. That is 1.1 effective orderings, and DFT moved 3.6% of the weight.
volume: 22.40 Å³/atom, spread 0.02 (22.40)
r²SCAN+rVV10 gap: 1.021 eV, spread 0.001 (1.021)
r²SCAN+rVV10 direct gap: 1.063 eV, spread 0.007 (1.061)
net moment: 0.400 μB/atom
mean inverse hole mass: 0.28 per electron mass, spread 0.03 (0.28)
mean inverse electron mass: 0.15 per electron mass, spread 0.02 (0.15)

Polymorph F1 at 600 K: F1-1 77%, F1-13 21%, F1-65 1.2%. That is 1.6 effective orderings, and DFT moved 8.8% of the weight.
volume: 22.41 Å³/atom, spread 0.04 (22.42)
r²SCAN+rVV10 gap: 1.021 eV, spread 0.003 (1.020)
r²SCAN+rVV10 direct gap: 1.057 eV, spread 0.014 (1.054)
net moment: 0.400 μB/atom
mean inverse hole mass: 0.26 per electron mass, spread 0.05 (0.25)
mean inverse electron mass: 0.13 per electron mass, spread 0.04 (0.12)

Polymorph F1 at 750 K: F1-1 55%, F1-13 39%, F1-65 5.8%. That is 2.2 effective orderings, and DFT moved 10% of the weight.
volume: 22.43 Å³/atom, spread 0.06 (22.45)
r²SCAN+rVV10 gap: 1.020 eV, spread 0.006 (1.019)
r²SCAN+rVV10 direct gap: 1.048 eV, spread 0.018 (1.044)
net moment: 0.400 μB/atom
mean inverse hole mass: 0.23 per electron mass, spread 0.06 (0.21)
mean inverse electron mass: 0.11 per electron mass, spread 0.05 (0.10)

Polymorph F1 at 900 K: F1-13 49%, F1-1 36%, F1-65 13%, F1-138 1.4%. That is 2.6 effective orderings, and DFT moved 8.3% of the weight.
volume: 22.46 Å³/atom, spread 0.09 (22.49)
r²SCAN+rVV10 gap: 1.018 eV, spread 0.009 (1.016)
r²SCAN+rVV10 direct gap: 1.040 eV, spread 0.020 (1.035)
net moment: 0.400 μB/atom
mean inverse hole mass: 0.20 per electron mass, spread 0.06 (0.19)
mean inverse electron mass: 0.09 per electron mass, spread 0.04 (0.09)

Polymorph F1 at 1050 K: F1-13 51%, F1-1 23%, F1-65 22%, F1-138 3.6%. That is 2.7 effective orderings, and DFT moved 9.1% of the weight.
volume: 22.49 Å³/atom, spread 0.10 (22.52)
r²SCAN+rVV10 gap: 1.015 eV, spread 0.011 (1.013)
r²SCAN+rVV10 direct gap: 1.033 eV, spread 0.020 (1.029)
net moment: 0.400 μB/atom
mean inverse hole mass: 0.18 per electron mass, spread 0.06 (0.17)
mean inverse electron mass: 0.08 per electron mass, spread 0.04 (0.08)

Polymorph F1 at 1200 K: F1-13 49%, F1-65 29%, F1-1 16%, F1-138 6.5%. That is 2.9 effective orderings, and DFT moved 9.1% of the weight.
volume: 22.52 Å³/atom, spread 0.11 (22.55)
r²SCAN+rVV10 gap: 1.013 eV, spread 0.012 (1.011)
r²SCAN+rVV10 direct gap: 1.028 eV, spread 0.019 (1.024)
net moment: 0.400 μB/atom
mean inverse hole mass: 0.17 per electron mass, spread 0.06 (0.16)
mean inverse electron mass: 0.08 per electron mass, spread 0.03 (0.07)

Polymorph F1 at 1500 K: F1-13 40%, F1-65 38%, F1-138 14%, F1-1 8.0%. That is 3.0 effective orderings, and DFT moved 7.6% of the weight.
volume: 22.57 Å³/atom, spread 0.13 (22.59)
r²SCAN+rVV10 gap: 1.009 eV, spread 0.013 (1.007)
r²SCAN+rVV10 direct gap: 1.021 eV, spread 0.018 (1.018)
net moment: 0.400 μB/atom
mean inverse hole mass: 0.15 per electron mass, spread 0.05 (0.15)
mean inverse electron mass: 0.07 per electron mass, spread 0.03 (0.07)

Polymorph F1 at 1800 K: F1-65 42%, F1-13 32%, F1-138 21%, F1-1 4.7%. That is 3.0 effective orderings, and DFT moved 5.9% of the weight.
volume: 22.60 Å³/atom, spread 0.13 (22.62)
r²SCAN+rVV10 gap: 1.006 eV, spread 0.012 (1.004)
r²SCAN+rVV10 direct gap: 1.017 eV, spread 0.016 (1.015)
net moment: 0.400 μB/atom
mean inverse hole mass: 0.14 per electron mass, spread 0.05 (0.14)
mean inverse electron mass: 0.07 per electron mass, spread 0.02 (0.07)

Polymorph S7 at 100 K, from its state S2 alone, its lowest in free energy:
volume: 22.46 Å³/atom
r²SCAN+rVV10 gap: 1.046 eV
r²SCAN+rVV10 direct gap: 1.099 eV
net moment: 0.400 μB/atom
mean inverse hole mass: 0.27 per electron mass
mean inverse electron mass: 0.15 per electron mass

Polymorph S7 at 200 K, from its state S7 alone, its lowest in free energy:
volume: 22.33 Å³/atom
r²SCAN+rVV10 gap: 1.011 eV
r²SCAN+rVV10 direct gap: 1.059 eV
net moment: 0.400 μB/atom
mean inverse hole mass: 0.22 per electron mass
mean inverse electron mass: 0.14 per electron mass

Polymorph S7 at 300 K, from its state S7 alone, its lowest in free energy:
volume: 22.33 Å³/atom
r²SCAN+rVV10 gap: 1.011 eV
r²SCAN+rVV10 direct gap: 1.059 eV
net moment: 0.400 μB/atom
mean inverse hole mass: 0.22 per electron mass
mean inverse electron mass: 0.14 per electron mass

Polymorph S7 at 450 K, from its state S7 alone, its lowest in free energy:
volume: 22.33 Å³/atom
r²SCAN+rVV10 gap: 1.011 eV
r²SCAN+rVV10 direct gap: 1.059 eV
net moment: 0.400 μB/atom
mean inverse hole mass: 0.22 per electron mass
mean inverse electron mass: 0.14 per electron mass

Polymorph S7 at 600 K, from its state S7 alone, its lowest in free energy:
volume: 22.33 Å³/atom
r²SCAN+rVV10 gap: 1.011 eV
r²SCAN+rVV10 direct gap: 1.059 eV
net moment: 0.400 μB/atom
mean inverse hole mass: 0.22 per electron mass
mean inverse electron mass: 0.14 per electron mass

Polymorph S7 at 750 K, from its state S7 alone, its lowest in free energy:
volume: 22.33 Å³/atom
r²SCAN+rVV10 gap: 1.011 eV
r²SCAN+rVV10 direct gap: 1.059 eV
net moment: 0.400 μB/atom
mean inverse hole mass: 0.22 per electron mass
mean inverse electron mass: 0.14 per electron mass

Polymorph S7 at 900 K, from its state S7 alone, its lowest in free energy:
volume: 22.33 Å³/atom
r²SCAN+rVV10 gap: 1.011 eV
r²SCAN+rVV10 direct gap: 1.059 eV
net moment: 0.400 μB/atom
mean inverse hole mass: 0.22 per electron mass
mean inverse electron mass: 0.14 per electron mass

Polymorph S7 at 1050 K, from its state S7 alone, its lowest in free energy:
volume: 22.33 Å³/atom
r²SCAN+rVV10 gap: 1.011 eV
r²SCAN+rVV10 direct gap: 1.059 eV
net moment: 0.400 μB/atom
mean inverse hole mass: 0.22 per electron mass
mean inverse electron mass: 0.14 per electron mass

Polymorph S7 at 1200 K, from its state S7 alone, its lowest in free energy:
volume: 22.33 Å³/atom
r²SCAN+rVV10 gap: 1.011 eV
r²SCAN+rVV10 direct gap: 1.059 eV
net moment: 0.400 μB/atom
mean inverse hole mass: 0.22 per electron mass
mean inverse electron mass: 0.14 per electron mass

Polymorph S7 at 1500 K, from its state S7 alone, its lowest in free energy:
volume: 22.33 Å³/atom
r²SCAN+rVV10 gap: 1.011 eV
r²SCAN+rVV10 direct gap: 1.059 eV
net moment: 0.400 μB/atom
mean inverse hole mass: 0.22 per electron mass
mean inverse electron mass: 0.14 per electron mass

Polymorph S7 at 1800 K, from its state S7 alone, its lowest in free energy:
volume: 22.33 Å³/atom
r²SCAN+rVV10 gap: 1.011 eV
r²SCAN+rVV10 direct gap: 1.059 eV
net moment: 0.400 μB/atom
mean inverse hole mass: 0.22 per electron mass
mean inverse electron mass: 0.14 per electron mass

Polymorph S5 at 100 K, from its state S5 alone, its lowest in free energy:
volume: 22.47 Å³/atom
r²SCAN+rVV10 gap: 1.048 eV
r²SCAN+rVV10 direct gap: 1.100 eV
net moment: 0.400 μB/atom
mean inverse hole mass: 0.33 per electron mass
mean inverse electron mass: 0.12 per electron mass

Polymorph S5 at 200 K, from its state S5 alone, its lowest in free energy:
volume: 22.47 Å³/atom
r²SCAN+rVV10 gap: 1.048 eV
r²SCAN+rVV10 direct gap: 1.100 eV
net moment: 0.400 μB/atom
mean inverse hole mass: 0.33 per electron mass
mean inverse electron mass: 0.12 per electron mass

Polymorph S5 at 300 K, from its state S5 alone, its lowest in free energy:
volume: 22.47 Å³/atom
r²SCAN+rVV10 gap: 1.048 eV
r²SCAN+rVV10 direct gap: 1.100 eV
net moment: 0.400 μB/atom
mean inverse hole mass: 0.33 per electron mass
mean inverse electron mass: 0.12 per electron mass

Polymorph S5 at 450 K, from its state S10 alone, its lowest in free energy:
volume: 22.31 Å³/atom
r²SCAN+rVV10 gap: 1.008 eV
r²SCAN+rVV10 direct gap: 1.026 eV
net moment: 0.400 μB/atom
mean inverse hole mass: 0.23 per electron mass
mean inverse electron mass: 0.13 per electron mass

Polymorph S5 at 600 K, from its state S10 alone, its lowest in free energy:
volume: 22.31 Å³/atom
r²SCAN+rVV10 gap: 1.008 eV
r²SCAN+rVV10 direct gap: 1.026 eV
net moment: 0.400 μB/atom
mean inverse hole mass: 0.23 per electron mass
mean inverse electron mass: 0.13 per electron mass

Polymorph S5 at 750 K, from its state S10 alone, its lowest in free energy:
volume: 22.31 Å³/atom
r²SCAN+rVV10 gap: 1.008 eV
r²SCAN+rVV10 direct gap: 1.026 eV
net moment: 0.400 μB/atom
mean inverse hole mass: 0.23 per electron mass
mean inverse electron mass: 0.13 per electron mass

Polymorph S5 at 900 K, from its state S10 alone, its lowest in free energy:
volume: 22.31 Å³/atom
r²SCAN+rVV10 gap: 1.008 eV
r²SCAN+rVV10 direct gap: 1.026 eV
net moment: 0.400 μB/atom
mean inverse hole mass: 0.23 per electron mass
mean inverse electron mass: 0.13 per electron mass

Polymorph S5 at 1050 K, from its state S10 alone, its lowest in free energy:
volume: 22.31 Å³/atom
r²SCAN+rVV10 gap: 1.008 eV
r²SCAN+rVV10 direct gap: 1.026 eV
net moment: 0.400 μB/atom
mean inverse hole mass: 0.23 per electron mass
mean inverse electron mass: 0.13 per electron mass

Polymorph S5 at 1200 K, from its state S10 alone, its lowest in free energy:
volume: 22.31 Å³/atom
r²SCAN+rVV10 gap: 1.008 eV
r²SCAN+rVV10 direct gap: 1.026 eV
net moment: 0.400 μB/atom
mean inverse hole mass: 0.23 per electron mass
mean inverse electron mass: 0.13 per electron mass

Polymorph S5 at 1500 K, from its state S10 alone, its lowest in free energy:
volume: 22.31 Å³/atom
r²SCAN+rVV10 gap: 1.008 eV
r²SCAN+rVV10 direct gap: 1.026 eV
net moment: 0.400 μB/atom
mean inverse hole mass: 0.23 per electron mass
mean inverse electron mass: 0.13 per electron mass

Polymorph S5 at 1800 K, from its state S10 alone, its lowest in free energy:
volume: 22.31 Å³/atom
r²SCAN+rVV10 gap: 1.008 eV
r²SCAN+rVV10 direct gap: 1.026 eV
net moment: 0.400 μB/atom
mean inverse hole mass: 0.23 per electron mass
mean inverse electron mass: 0.13 per electron mass

Polymorph S11 at 100 K, from its state S11 alone, its lowest in free energy:
volume: 22.35 Å³/atom
r²SCAN+rVV10 gap: 0.891 eV
r²SCAN+rVV10 direct gap: 0.939 eV
net moment: 0.400 μB/atom
mean inverse hole mass: 0.16 per electron mass
mean inverse electron mass: 0.24 per electron mass

Polymorph S11 at 200 K, from its state S11 alone, its lowest in free energy:
volume: 22.35 Å³/atom
r²SCAN+rVV10 gap: 0.891 eV
r²SCAN+rVV10 direct gap: 0.939 eV
net moment: 0.400 μB/atom
mean inverse hole mass: 0.16 per electron mass
mean inverse electron mass: 0.24 per electron mass

Polymorph S11 at 300 K, from its state S11 alone, its lowest in free energy:
volume: 22.35 Å³/atom
r²SCAN+rVV10 gap: 0.891 eV
r²SCAN+rVV10 direct gap: 0.939 eV
net moment: 0.400 μB/atom
mean inverse hole mass: 0.16 per electron mass
mean inverse electron mass: 0.24 per electron mass

Polymorph S11 at 450 K, from its state S11 alone, its lowest in free energy:
volume: 22.35 Å³/atom
r²SCAN+rVV10 gap: 0.891 eV
r²SCAN+rVV10 direct gap: 0.939 eV
net moment: 0.400 μB/atom
mean inverse hole mass: 0.16 per electron mass
mean inverse electron mass: 0.24 per electron mass

Polymorph S11 at 600 K, from its state S11 alone, its lowest in free energy:
volume: 22.35 Å³/atom
r²SCAN+rVV10 gap: 0.891 eV
r²SCAN+rVV10 direct gap: 0.939 eV
net moment: 0.400 μB/atom
mean inverse hole mass: 0.16 per electron mass
mean inverse electron mass: 0.24 per electron mass

Polymorph S11 at 750 K, from its state S74 alone, its lowest in free energy:
volume: 22.48 Å³/atom
r²SCAN+rVV10 gap: 1.012 eV
r²SCAN+rVV10 direct gap: 1.020 eV
net moment: 0.400 μB/atom
mean inverse hole mass: 0.05 per electron mass
mean inverse electron mass: 0.09 per electron mass

Polymorph S11 at 900 K, from its state S74 alone, its lowest in free energy:
volume: 22.48 Å³/atom
r²SCAN+rVV10 gap: 1.012 eV
r²SCAN+rVV10 direct gap: 1.020 eV
net moment: 0.400 μB/atom
mean inverse hole mass: 0.05 per electron mass
mean inverse electron mass: 0.09 per electron mass

Polymorph S11 at 1050 K, from its state S74 alone, its lowest in free energy:
volume: 22.48 Å³/atom
r²SCAN+rVV10 gap: 1.012 eV
r²SCAN+rVV10 direct gap: 1.020 eV
net moment: 0.400 μB/atom
mean inverse hole mass: 0.05 per electron mass
mean inverse electron mass: 0.09 per electron mass

Polymorph S11 at 1200 K, from its state S74 alone, its lowest in free energy:
volume: 22.48 Å³/atom
r²SCAN+rVV10 gap: 1.012 eV
r²SCAN+rVV10 direct gap: 1.020 eV
net moment: 0.400 μB/atom
mean inverse hole mass: 0.05 per electron mass
mean inverse electron mass: 0.09 per electron mass

Polymorph S11 at 1500 K, from its state S74 alone, its lowest in free energy:
volume: 22.48 Å³/atom
r²SCAN+rVV10 gap: 1.012 eV
r²SCAN+rVV10 direct gap: 1.020 eV
net moment: 0.400 μB/atom
mean inverse hole mass: 0.05 per electron mass
mean inverse electron mass: 0.09 per electron mass

Polymorph S11 at 1800 K, from its state S74 alone, its lowest in free energy:
volume: 22.48 Å³/atom
r²SCAN+rVV10 gap: 1.012 eV
r²SCAN+rVV10 direct gap: 1.020 eV
net moment: 0.400 μB/atom
mean inverse hole mass: 0.05 per electron mass
mean inverse electron mass: 0.09 per electron mass

Polymorph S4, which is taken as one ordered structure:
volume: 22.46 Å³/atom
r²SCAN+rVV10 gap: 1.069 eV
r²SCAN+rVV10 direct gap: 1.115 eV
net moment: 0.400 μB/atom
mean inverse hole mass: 0.35 per electron mass
mean inverse electron mass: 0.08 per electron mass

Polymorph S12, which is taken as one ordered structure, from its state S107:
volume: 22.37 Å³/atom
r²SCAN+rVV10 gap: 0.893 eV
r²SCAN+rVV10 direct gap: 0.934 eV
net moment: 0.400 μB/atom
mean inverse hole mass: 0.18 per electron mass
mean inverse electron mass: 0.20 per electron mass

Polymorph S6, which is taken as one ordered structure:
volume: 22.43 Å³/atom
r²SCAN+rVV10 gap: 1.055 eV
r²SCAN+rVV10 direct gap: 1.099 eV
net moment: 0.400 μB/atom
mean inverse hole mass: 0.35 per electron mass
mean inverse electron mass: 0.13 per electron mass

Polymorph S13 at 100 K, from its state S13 alone, its lowest in free energy:
volume: 22.54 Å³/atom
r²SCAN+rVV10 gap: 1.037 eV
r²SCAN+rVV10 direct gap: 1.088 eV
net moment: 0.400 μB/atom
mean inverse hole mass: 0.34 per electron mass
mean inverse electron mass: 0.13 per electron mass

Polymorph S13 at 200 K, from its state S13 alone, its lowest in free energy:
volume: 22.54 Å³/atom
r²SCAN+rVV10 gap: 1.037 eV
r²SCAN+rVV10 direct gap: 1.088 eV
net moment: 0.400 μB/atom
mean inverse hole mass: 0.34 per electron mass
mean inverse electron mass: 0.13 per electron mass

Polymorph S13 at 300 K, from its state S13 alone, its lowest in free energy:
volume: 22.54 Å³/atom
r²SCAN+rVV10 gap: 1.037 eV
r²SCAN+rVV10 direct gap: 1.088 eV
net moment: 0.400 μB/atom
mean inverse hole mass: 0.34 per electron mass
mean inverse electron mass: 0.13 per electron mass

Polymorph S13 at 450 K, from its state S13 alone, its lowest in free energy:
volume: 22.54 Å³/atom
r²SCAN+rVV10 gap: 1.037 eV
r²SCAN+rVV10 direct gap: 1.088 eV
net moment: 0.400 μB/atom
mean inverse hole mass: 0.34 per electron mass
mean inverse electron mass: 0.13 per electron mass

Polymorph S13 at 600 K, from its state S113 alone, its lowest in free energy:
volume: 22.27 Å³/atom
r²SCAN+rVV10 gap: 1.001 eV
r²SCAN+rVV10 direct gap: 1.005 eV
net moment: 0.400 μB/atom
mean inverse hole mass: 0.22 per electron mass
mean inverse electron mass: 0.12 per electron mass

Polymorph S13 at 750 K, from its state S113 alone, its lowest in free energy:
volume: 22.27 Å³/atom
r²SCAN+rVV10 gap: 1.001 eV
r²SCAN+rVV10 direct gap: 1.005 eV
net moment: 0.400 μB/atom
mean inverse hole mass: 0.22 per electron mass
mean inverse electron mass: 0.12 per electron mass

Polymorph S13 at 900 K, from its state S113 alone, its lowest in free energy:
volume: 22.27 Å³/atom
r²SCAN+rVV10 gap: 1.001 eV
r²SCAN+rVV10 direct gap: 1.005 eV
net moment: 0.400 μB/atom
mean inverse hole mass: 0.22 per electron mass
mean inverse electron mass: 0.12 per electron mass

Polymorph S13 at 1050 K, from its state S113 alone, its lowest in free energy:
volume: 22.27 Å³/atom
r²SCAN+rVV10 gap: 1.001 eV
r²SCAN+rVV10 direct gap: 1.005 eV
net moment: 0.400 μB/atom
mean inverse hole mass: 0.22 per electron mass
mean inverse electron mass: 0.12 per electron mass

Polymorph S13 at 1200 K, from its state S113 alone, its lowest in free energy:
volume: 22.27 Å³/atom
r²SCAN+rVV10 gap: 1.001 eV
r²SCAN+rVV10 direct gap: 1.005 eV
net moment: 0.400 μB/atom
mean inverse hole mass: 0.22 per electron mass
mean inverse electron mass: 0.12 per electron mass

Polymorph S13 at 1500 K, from its state S113 alone, its lowest in free energy:
volume: 22.27 Å³/atom
r²SCAN+rVV10 gap: 1.001 eV
r²SCAN+rVV10 direct gap: 1.005 eV
net moment: 0.400 μB/atom
mean inverse hole mass: 0.22 per electron mass
mean inverse electron mass: 0.12 per electron mass

Polymorph S13 at 1800 K, from its state S113 alone, its lowest in free energy:
volume: 22.27 Å³/atom
r²SCAN+rVV10 gap: 1.001 eV
r²SCAN+rVV10 direct gap: 1.005 eV
net moment: 0.400 μB/atom
mean inverse hole mass: 0.22 per electron mass
mean inverse electron mass: 0.12 per electron mass

Polymorph S21, which is taken as one ordered structure:
volume: 22.61 Å³/atom
r²SCAN+rVV10 gap: 1.004 eV
r²SCAN+rVV10 direct gap: 1.047 eV
net moment: 0.400 μB/atom
mean inverse hole mass: 0.26 per electron mass
mean inverse electron mass: 0.14 per electron mass

Polymorph S668, which is taken as one ordered structure:
volume: 22.19 Å³/atom
r²SCAN+rVV10 gap: 0.785 eV
r²SCAN+rVV10 direct gap: 0.871 eV
net moment: 0.400 μB/atom
mean inverse hole mass: 0.46 per electron mass
mean inverse electron mass: 0.47 per electron mass

Polymorph S443, which is taken as one ordered structure:
volume: 22.32 Å³/atom
r²SCAN+rVV10 gap: 1.273 eV
r²SCAN+rVV10 direct gap: 1.349 eV
net moment: 0.400 μB/atom
mean inverse hole mass: 0.24 per electron mass
mean inverse electron mass: 0.14 per electron mass

Polymorph S981, which is taken as one ordered structure:
volume: 23.99 Å³/atom
r²SCAN+rVV10 gap: 1.348 eV
r²SCAN+rVV10 direct gap: 1.356 eV
net moment: 0.400 μB/atom
mean inverse hole mass: 0.20 per electron mass
mean inverse electron mass: 0.20 per electron mass

The average r²SCAN+rVV10 gap of polymorph F1 at 300 K, as each ordering's share times its value:
F1-1: 0.9976 × 1.021 = 1.0184
F1-13: 0.0024 × 1.022 = 0.0024
The sum is 1.0209 over shares of 1.0000, which gives 1.021 eV.

The average r²SCAN+rVV10 gap of polymorph F1 at 900 K, as each ordering's share times its value:
F1-13: 0.4921 × 1.022 = 0.5029
F1-1: 0.3586 × 1.021 = 0.3661
F1-65: 0.1349 × 0.998 = 0.1346
F1-138: 0.0145 × 0.994 = 0.0144
The sum is 1.0180 over shares of 1.0001, which gives 1.018 eV.

The mean density of states of polymorph F1 at 300 K, per eV and atom, every 0.2 eV from -8 eV, with each ordering's valence top or Fermi level at 0:
0.00 0.00 0.17 0.31 0.01 0.02 0.21 0.44 0.45 0.49 0.62 1.01 0.99 0.95 0.96 1.09 1.09 1.14 1.20 1.44 1.31 1.26 1.20 0.90 0.22 0.00 0.02 0.33 0.15 0.01 0.19 0.30 0.51 0.97 1.54 1.56 1.21 0.22 0.02 0.28 0.19 0.01 0.00 0.00 0.01 0.20 0.26 0.02 0.00 0.00 0.03 0.21 0.31 0.23 0.30 0.51 0.84 0.72 0.42 0.25 0.42 0.36 0.19 0.26 0.38 0.29 0.36 0.44 0.50 0.60 0.59 0.58

The mean density of states of polymorph F1 at 900 K, per eV and atom, every 0.2 eV from -8 eV, with each ordering's valence top or Fermi level at 0:
0.00 0.00 0.20 0.28 0.01 0.02 0.17 0.40 0.48 0.54 0.64 0.99 0.98 0.93 0.96 1.08 1.14 1.15 1.21 1.40 1.35 1.34 1.18 0.79 0.23 0.01 0.04 0.32 0.13 0.01 0.18 0.30 0.45 0.89 1.64 1.56 1.14 0.29 0.09 0.27 0.18 0.01 0.00 0.00 0.01 0.19 0.27 0.03 0.00 0.01 0.05 0.23 0.27 0.24 0.31 0.55 0.82 0.70 0.41 0.27 0.44 0.34 0.20 0.25 0.34 0.32 0.36 0.45 0.53 0.59 0.59 0.60

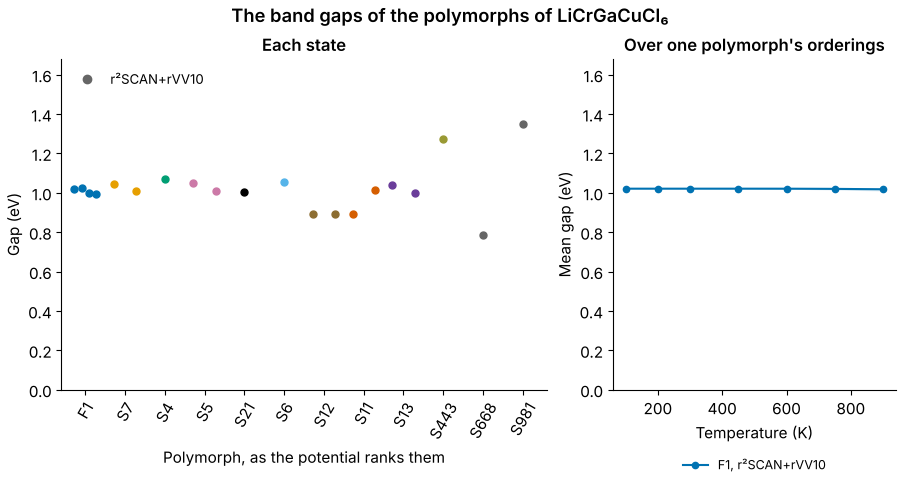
Left, the gaps of each polymorph's states that have DFT; in r²SCAN+rVV10 F1 has 0.99 to 1.02 eV. Right, each polymorph with shared sites averaged over its own static orderings alone, with their spread shaded. In r²SCAN+rVV10 F1 has 1.02 eV at 300 K and 1.02 at 900 K.

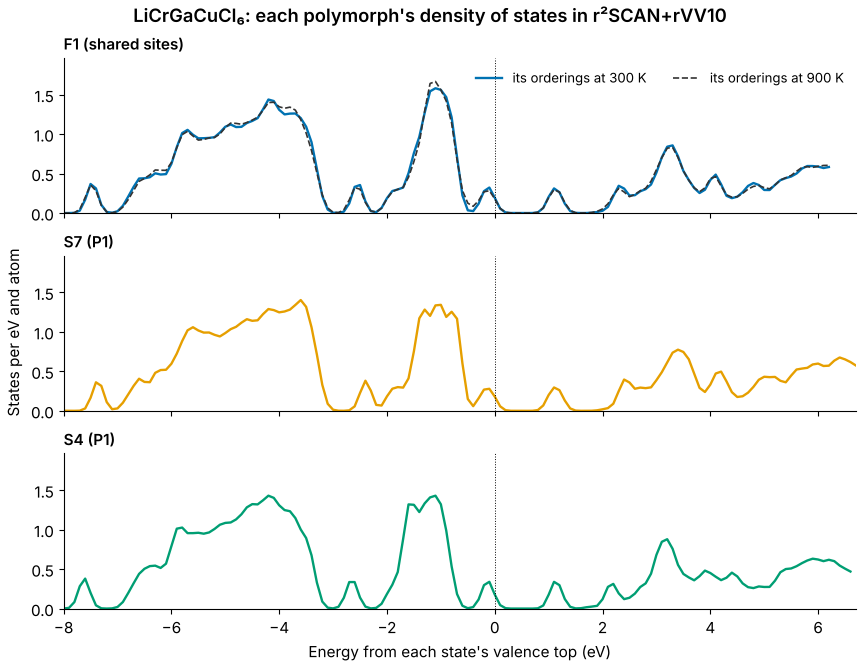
The density of states of F1, S7 and S4, the lowest 3 polymorphs in the potential at 300 K that have DFT. F1 is averaged over its own static orderings, as weighted at 300 and 900 K. Each state's valence top is put at 0, and each is smeared by 0.1 eV.
